# Raman spectra of a single crystal: Al5Bi2Cl21, polymorph F1

The nominal charges in Al5Bi2Cl21 are Al +3, Bi +3 and Cl -1.

## Ordering F1-1 (P1)

It stands for 50% of the polymorph at 300 K. Its modes are its own, so what follows isn't averaged with other orderings.

The modes are from r²SCAN+rVV10, and the response to a field from r²SCAN, in our DFT code.

A single crystal shows a mode's Raman tensor entry by entry. With the laser polarised along i and the analyser along j, a line's area goes as the square of the entry ij, summed over a degenerate mode's partners, times (ν₀ − ν)⁴ (n + 1)/ν, as in a powder. The tensors are those calculated for the Raman spectrum, in the Cartesian axes of the relaxed cell, and are printed in its log.

The largest area is that of the mode at 276 cm⁻¹ (A) in the geometry xx, where the squared entry is 13.8485 Å⁴/amu. With that as 100, at 532 nm and 300 K, the areas are:

| cm⁻¹ | Symmetry | xx | yy | zz | yz | xz | xy |
| --- | --- | --- | --- | --- | --- | --- | --- |
| 26.4 | A | 4.4 | 0.4 | 1.1 | 0.2 | 1.6 | 1.2 |
| 28.7 | A | 4.9 | 0.6 | 0.0 | 0.7 | 0.8 | 0.1 |
| 32.8 | A | 0.1 | 2.4 | 0.1 | 0.0 | 1.7 | 1.6 |
| 36.9 | A | 2.1 | 0.5 | 0.2 | 1.0 | 1.0 | 2.5 |
| 39.8 | A | 0.0 | 3.0 | 0.0 | 1.3 | 0.2 | 0.9 |
| 41.4 | A | 0.5 | 0.1 | 2.8 | 1.3 | 0.1 | 0.0 |
| 45.0 | A | 1.9 | 0.5 | 0.3 | 4.1 | 4.2 | 0.3 |
| 47.3 | A | 0.3 | 0.5 | 0.2 | 0.0 | 0.3 | 0.4 |
| 48.1 | A | 0.4 | 0.0 | 0.0 | 0.6 | 0.1 | 0.4 |
| 51.1 | A | 0.2 | 2.0 | 0.5 | 0.9 | 5.6 | 5.0 |
| 51.7 | A | 0.5 | 0.0 | 0.9 | 0.9 | 4.7 | 1.8 |
| 59.9 | A | 0.5 | 1.9 | 4.6 | 6.8 | 10.3 | 0.1 |
| 63.0 | A | 0.8 | 3.7 | 0.8 | 6.7 | 0.1 | 0.7 |
| 65.7 | A | 1.1 | 3.1 | 2.1 | 4.4 | 0.7 | 0.9 |
| 68.8 | A | 1.7 | 1.1 | 0.2 | 0.9 | 11.3 | 1.5 |
| 70.6 | A | 0.4 | 0.5 | 0.0 | 0.0 | 1.4 | 2.2 |
| 71.2 | A | 3.3 | 4.5 | 3.2 | 4.9 | 0.7 | 0.0 |
| 73.4 | A | 0.8 | 3.2 | 0.5 | 2.5 | 7.2 | 5.6 |
| 75.2 | A | 0.2 | 0.0 | 0.2 | 1.0 | 11.9 | 0.0 |
| 78.7 | A | 0.1 | 0.0 | 0.2 | 0.1 | 0.0 | 0.1 |
| 80.8 | A | 0.6 | 0.2 | 0.1 | 0.2 | 0.4 | 1.9 |
| 83.2 | A | 1.7 | 1.0 | 1.4 | 1.6 | 0.2 | 0.1 |
| 83.7 | A | 0.0 | 0.5 | 1.1 | 0.0 | 0.4 | 0.2 |
| 86.9 | A | 0.5 | 0.0 | 0.1 | 0.5 | 0.0 | 12.9 |
| 87.7 | A | 0.4 | 0.7 | 3.2 | 6.0 | 0.0 | 0.0 |
| 93.3 | A | 0.2 | 0.5 | 4.0 | 2.0 | 6.3 | 0.4 |
| 95.6 | A | 0.1 | 0.3 | 0.1 | 0.0 | 0.8 | 0.1 |
| 97.3 | A | 0.1 | 0.0 | 1.2 | 2.0 | 2.1 | 0.0 |
| 101.0 | A | 0.0 | 0.2 | 2.8 | 3.4 | 1.7 | 4.0 |
| 102.2 | A | 0.0 | 0.3 | 0.1 | 0.2 | 0.0 | 4.2 |
| 102.6 | A | 0.1 | 0.1 | 1.1 | 1.0 | 1.2 | 0.0 |
| 104.1 | A | 0.0 | 0.1 | 0.0 | 0.2 | 2.6 | 2.8 |
| 105.9 | A | 0.0 | 0.1 | 1.1 | 1.5 | 0.0 | 5.7 |
| 106.2 | A | 0.1 | 0.0 | 1.3 | 2.3 | 0.2 | 3.4 |
| 107.1 | A | 0.1 | 0.1 | 2.3 | 2.6 | 0.2 | 1.3 |
| 108.2 | A | 0.0 | 0.8 | 0.4 | 0.3 | 0.5 | 2.6 |
| 110.8 | A | 0.1 | 0.3 | 0.8 | 0.4 | 0.2 | 0.8 |
| 113.1 | A | 0.0 | 0.0 | 0.0 | 0.3 | 0.3 | 0.0 |
| 114.7 | A | 0.1 | 0.0 | 0.8 | 0.0 | 2.9 | 0.6 |
| 118.0 | A | 0.4 | 0.9 | 0.2 | 0.0 | 1.1 | 3.4 |
| 119.0 | A | 0.0 | 0.2 | 0.2 | 0.0 | 0.1 | 0.5 |
| 120.1 | A | 0.0 | 1.0 | 0.8 | 0.5 | 0.9 | 0.8 |
| 122.6 | A | 0.2 | 0.0 | 0.0 | 0.0 | 0.0 | 0.1 |
| 123.0 | A | 0.3 | 1.6 | 0.0 | 0.0 | 0.2 | 1.0 |
| 126.7 | A | 0.2 | 0.0 | 2.4 | 0.6 | 0.4 | 0.3 |
| 128.0 | A | 0.0 | 0.3 | 0.0 | 0.0 | 0.6 | 0.0 |
| 129.2 | A | 0.2 | 0.4 | 0.9 | 0.0 | 0.2 | 1.0 |
| 131.1 | A | 0.3 | 0.1 | 0.1 | 0.0 | 0.1 | 0.3 |
| 132.4 | A | 0.0 | 0.1 | 1.9 | 1.2 | 1.8 | 0.1 |
| 133.5 | A | 0.2 | 0.0 | 0.0 | 0.2 | 1.3 | 1.2 |
| 137.0 | A | 0.0 | 0.2 | 1.0 | 0.6 | 0.0 | 0.1 |
| 138.1 | A | 0.1 | 0.5 | 0.1 | 0.1 | 0.1 | 0.8 |
| 139.1 | A | 0.3 | 0.2 | 0.0 | 0.3 | 0.5 | 2.7 |
| 143.5 | A | 0.0 | 0.4 | 0.2 | 0.0 | 0.4 | 0.8 |
| 145.5 | A | 0.5 | 0.0 | 0.1 | 0.0 | 0.2 | 0.0 |
| 146.6 | A | 0.1 | 0.1 | 0.1 | 0.0 | 0.2 | 0.0 |
| 147.3 | A | 0.3 | 0.7 | 0.1 | 0.2 | 0.3 | 0.0 |
| 150.6 | A | 0.1 | 0.0 | 1.0 | 0.2 | 0.5 | 0.0 |
| 152.8 | A | 0.0 | 0.6 | 1.1 | 1.7 | 0.4 | 0.3 |
| 154.1 | A | 0.0 | 0.2 | 0.1 | 0.3 | 0.1 | 0.1 |
| 156.5 | A | 0.0 | 0.0 | 0.5 | 1.2 | 0.4 | 0.0 |
| 159.5 | A | 0.1 | 1.2 | 1.4 | 0.4 | 1.2 | 0.5 |
| 160.7 | A | 0.1 | 0.2 | 1.3 | 1.1 | 1.5 | 4.9 |
| 163.1 | A | 1.1 | 0.0 | 4.0 | 6.0 | 4.1 | 9.1 |
| 167.6 | A | 0.0 | 0.8 | 4.5 | 2.3 | 0.1 | 2.3 |
| 169.8 | A | 0.1 | 0.4 | 0.6 | 0.1 | 0.8 | 3.4 |
| 172.0 | A | 0.0 | 0.1 | 0.6 | 0.2 | 0.3 | 0.0 |
| 175.4 | A | 0.0 | 0.0 | 0.0 | 0.7 | 0.0 | 0.1 |
| 176.1 | A | 0.0 | 0.1 | 1.2 | 0.0 | 0.1 | 0.0 |
| 177.7 | A | 0.3 | 0.1 | 0.6 | 0.2 | 0.1 | 0.1 |
| 178.5 | A | 0.4 | 0.1 | 0.0 | 0.6 | 0.7 | 0.0 |
| 180.3 | A | 0.2 | 0.2 | 0.2 | 0.0 | 0.0 | 0.1 |
| 183.0 | A | 0.1 | 0.4 | 0.0 | 0.0 | 1.4 | 0.3 |
| 185.0 | A | 0.7 | 1.6 | 0.0 | 0.2 | 0.1 | 1.3 |
| 185.8 | A | 0.0 | 0.0 | 0.3 | 0.0 | 0.0 | 0.1 |
| 189.1 | A | 0.3 | 0.1 | 0.0 | 0.7 | 0.1 | 0.3 |
| 191.2 | A | 0.7 | 0.5 | 0.9 | 0.3 | 0.6 | 1.2 |
| 191.9 | A | 0.8 | 1.1 | 2.2 | 2.5 | 0.2 | 1.5 |
| 193.6 | A | 0.1 | 0.2 | 0.1 | 0.2 | 1.0 | 0.4 |
| 195.1 | A | 0.8 | 0.8 | 0.7 | 0.0 | 0.0 | 0.1 |
| 196.4 | A | 0.0 | 0.5 | 1.0 | 0.1 | 1.2 | 0.0 |
| 198.6 | A | 0.4 | 0.3 | 0.2 | 0.2 | 0.2 | 2.0 |
| 199.3 | A | 0.1 | 0.2 | 0.1 | 0.3 | 0.0 | 0.5 |
| 201.5 | A | 0.7 | 0.9 | 0.2 | 1.2 | 0.3 | 0.1 |
| 202.1 | A | 0.1 | 0.4 | 0.9 | 0.0 | 0.3 | 0.9 |
| 203.3 | A | 2.0 | 1.4 | 0.2 | 0.1 | 0.1 | 0.2 |
| 205.5 | A | 0.0 | 0.2 | 0.2 | 0.6 | 0.1 | 2.3 |
| 206.3 | A | 0.1 | 0.0 | 2.2 | 0.8 | 0.5 | 0.2 |
| 207.3 | A | 1.1 | 0.2 | 1.3 | 0.0 | 0.5 | 1.5 |
| 208.5 | A | 8.2 | 5.9 | 0.2 | 0.0 | 0.6 | 1.4 |
| 210.5 | A | 1.0 | 2.9 | 1.9 | 0.2 | 0.0 | 1.2 |
| 212.6 | A | 0.4 | 0.5 | 0.8 | 0.4 | 1.4 | 0.1 |
| 215.0 | A | 0.0 | 0.0 | 0.3 | 0.0 | 0.7 | 0.0 |
| 216.8 | A | 3.0 | 0.8 | 1.7 | 1.3 | 0.0 | 0.0 |
| 220.3 | A | 0.5 | 0.0 | 0.2 | 0.2 | 0.1 | 0.2 |
| 222.5 | A | 0.0 | 2.1 | 0.0 | 0.0 | 0.0 | 0.4 |
| 223.7 | A | 1.1 | 7.1 | 0.2 | 0.1 | 0.1 | 0.6 |
| 226.2 | A | 2.3 | 0.5 | 0.1 | 0.9 | 0.7 | 1.8 |
| 228.1 | A | 2.3 | 0.2 | 2.2 | 0.0 | 0.2 | 0.1 |
| 230.4 | A | 0.5 | 3.7 | 0.6 | 0.3 | 0.2 | 0.7 |
| 232.0 | A | 8.3 | 0.3 | 0.1 | 0.1 | 0.5 | 3.0 |
| 234.4 | A | 0.7 | 1.6 | 0.2 | 0.0 | 0.1 | 0.0 |
| 236.6 | A | 1.2 | 0.1 | 0.9 | 0.0 | 0.6 | 0.3 |
| 238.6 | A | 2.4 | 1.0 | 0.6 | 0.2 | 0.3 | 2.0 |
| 242.0 | A | 1.9 | 0.0 | 3.3 | 0.2 | 0.1 | 0.0 |
| 242.3 | A | 0.2 | 0.1 | 0.0 | 0.1 | 0.4 | 0.3 |
| 243.2 | A | 0.2 | 3.5 | 0.8 | 0.0 | 0.6 | 0.4 |
| 244.7 | A | 1.3 | 1.6 | 1.3 | 0.1 | 0.0 | 0.8 |
| 246.2 | A | 1.2 | 0.1 | 0.3 | 0.9 | 0.3 | 0.2 |
| 247.5 | A | 0.5 | 0.1 | 3.5 | 0.0 | 0.7 | 0.3 |
| 249.6 | A | 1.0 | 0.0 | 1.1 | 0.0 | 0.1 | 0.1 |
| 251.4 | A | 0.3 | 0.5 | 0.2 | 0.2 | 0.5 | 0.1 |
| 252.8 | A | 2.0 | 0.8 | 0.0 | 0.0 | 0.0 | 0.5 |
| 254.7 | A | 5.6 | 0.7 | 0.6 | 2.4 | 1.1 | 0.5 |
| 256.8 | A | 0.1 | 0.0 | 1.5 | 0.1 | 0.1 | 0.0 |
| 258.4 | A | 3.5 | 0.5 | 0.6 | 0.0 | 0.1 | 0.8 |
| 259.5 | A | 1.4 | 0.0 | 1.2 | 0.7 | 0.1 | 0.2 |
| 263.1 | A | 0.0 | 2.0 | 0.1 | 0.3 | 0.5 | 0.3 |
| 267.1 | A | 0.2 | 1.4 | 10.4 | 0.0 | 1.8 | 0.9 |
| 268.9 | A | 6.9 | 1.2 | 0.3 | 0.1 | 0.1 | 2.1 |
| 270.4 | A | 17.7 | 19.7 | 9.8 | 0.1 | 0.2 | 0.1 |
| 272.7 | A | 3.6 | 2.9 | 8.3 | 0.2 | 0.0 | 0.0 |
| 276.2 | A | 100.0 | 99.0 | 98.0 | 0.2 | 0.1 | 0.3 |
| 276.3 | A | 2.2 | 1.4 | 1.0 | 0.0 | 0.4 | 0.0 |
| 278.6 | A | 2.9 | 5.6 | 17.0 | 0.1 | 0.1 | 0.2 |
| 293.0 | A | 0.8 | 0.3 | 0.3 | 0.3 | 0.1 | 0.0 |
| 293.2 | A | 0.3 | 1.3 | 2.4 | 0.3 | 1.3 | 1.8 |
| 294.1 | A | 2.4 | 4.4 | 1.8 | 0.0 | 0.3 | 0.1 |
| 295.7 | A | 0.0 | 0.1 | 0.1 | 0.0 | 0.0 | 0.1 |
| 296.4 | A | 0.5 | 2.5 | 0.1 | 0.5 | 0.2 | 0.0 |
| 298.3 | A | 0.0 | 0.0 | 0.3 | 0.0 | 0.1 | 0.0 |
| 298.8 | A | 0.9 | 0.8 | 0.0 | 0.4 | 0.1 | 0.8 |
| 299.3 | A | 0.3 | 0.3 | 1.2 | 0.0 | 0.6 | 0.0 |
| 301.1 | A | 6.5 | 15.2 | 3.8 | 3.9 | 3.4 | 5.2 |
| 302.8 | A | 17.0 | 21.4 | 17.8 | 0.4 | 0.2 | 1.1 |
| 304.8 | A | 0.1 | 0.4 | 0.0 | 0.1 | 0.0 | 0.0 |
| 311.9 | A | 0.6 | 0.1 | 0.6 | 0.0 | 0.1 | 0.1 |
| 314.0 | A | 2.8 | 0.1 | 0.2 | 0.3 | 0.0 | 0.0 |
| 317.1 | A | 0.0 | 0.3 | 0.0 | 0.1 | 0.0 | 0.0 |
| 321.4 | A | 0.4 | 0.1 | 0.0 | 0.1 | 0.1 | 0.0 |
| 324.0 | A | 0.1 | 0.1 | 0.0 | 0.1 | 0.0 | 0.0 |
| 329.3 | A | 0.1 | 1.2 | 0.2 | 0.3 | 0.0 | 0.0 |
| 330.4 | A | 0.7 | 0.2 | 0.5 | 0.0 | 0.0 | 0.1 |
| 333.9 | A | 0.0 | 0.0 | 0.0 | 0.0 | 0.1 | 0.1 |
| 338.9 | A | 0.7 | 1.4 | 0.1 | 0.0 | 0.2 | 0.0 |
| 341.7 | A | 0.6 | 0.7 | 0.2 | 0.1 | 0.0 | 0.0 |
| 344.1 | A | 0.1 | 0.8 | 0.0 | 0.1 | 0.0 | 0.0 |
| 349.2 | A | 1.1 | 0.0 | 0.3 | 0.0 | 0.0 | 0.0 |
| 354.8 | A | 4.4 | 0.0 | 0.2 | 0.3 | 0.0 | 0.3 |
| 358.1 | A | 0.0 | 1.0 | 0.9 | 0.5 | 0.1 | 0.1 |
| 369.7 | A | 0.2 | 0.8 | 0.6 | 0.4 | 0.0 | 0.0 |
| 373.2 | A | 0.0 | 0.0 | 0.9 | 0.0 | 0.4 | 0.0 |
| 385.2 | A | 2.2 | 0.6 | 0.2 | 0.0 | 0.0 | 0.0 |
| 388.6 | A | 0.0 | 3.1 | 0.9 | 0.7 | 0.0 | 0.0 |
| 391.5 | A | 0.0 | 0.0 | 0.2 | 0.0 | 0.0 | 0.2 |
| 394.0 | A | 1.0 | 1.9 | 3.0 | 0.1 | 0.7 | 0.6 |
| 396.1 | A | 4.2 | 0.2 | 1.1 | 0.5 | 0.0 | 0.0 |
| 397.8 | A | 0.2 | 1.6 | 0.0 | 1.0 | 0.0 | 0.0 |
| 399.9 | A | 1.2 | 0.5 | 5.3 | 0.1 | 0.2 | 0.3 |
| 406.6 | A | 2.7 | 0.1 | 0.2 | 0.3 | 0.1 | 0.2 |
| 407.4 | A | 0.3 | 0.3 | 1.9 | 0.0 | 0.1 | 0.1 |
| 411.3 | A | 0.4 | 0.4 | 1.1 | 0.0 | 0.0 | 0.1 |
| 422.6 | A | 0.0 | 0.1 | 2.1 | 0.2 | 0.1 | 0.0 |
| 425.1 | A | 0.4 | 0.3 | 0.0 | 0.0 | 0.0 | 0.0 |
| 430.8 | A | 0.0 | 0.1 | 0.0 | 0.0 | 0.0 | 0.0 |

The polar modes' values are for transverse waves, and a geometry that makes a longitudinal or an oblique wave would shift them.

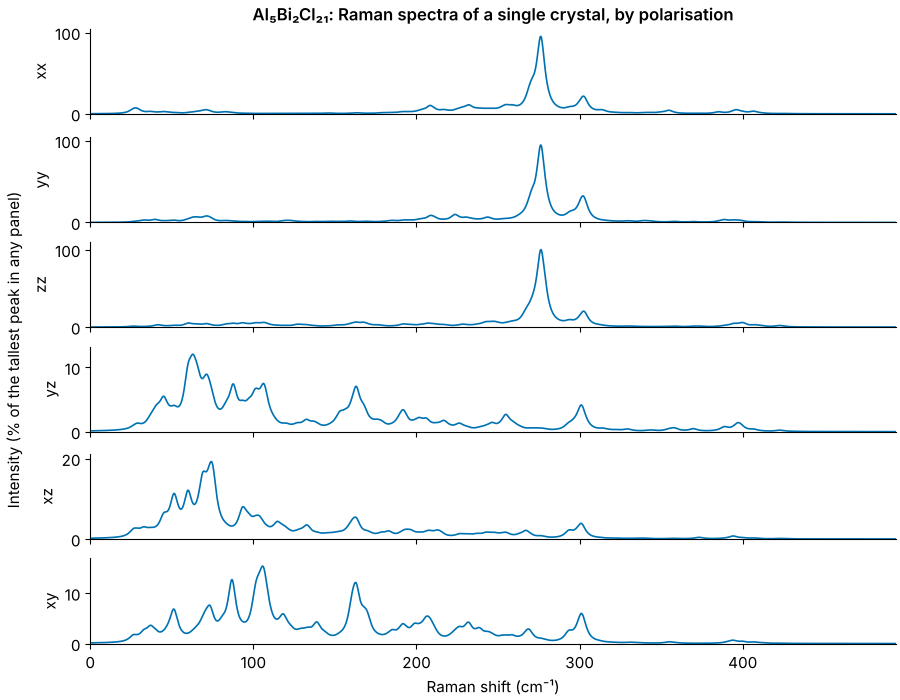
The Raman spectra of a single crystal of ordering F1-1 (P1) at 532 nm and 300 K, with resonance left out. Each panel's two letters are the Cartesian axes along which the incoming and the scattered light are polarised, and each has its own scale. Lines are drawn 6 cm⁻¹ wide.

## Ordering F1-3 (P1)

It stands for 39% of the polymorph at 300 K. Its modes are its own, so what follows isn't averaged with other orderings.

The modes are from r²SCAN+rVV10, and the response to a field from r²SCAN, in our DFT code.

A single crystal shows a mode's Raman tensor entry by entry. With the laser polarised along i and the analyser along j, a line's area goes as the square of the entry ij, summed over a degenerate mode's partners, times (ν₀ − ν)⁴ (n + 1)/ν, as in a powder. The tensors are those calculated for the Raman spectrum, in the Cartesian axes of the relaxed cell, and are printed in its log.

The largest area is that of the mode at 275 cm⁻¹ (A) in the geometry zz, where the squared entry is 11.4012 Å⁴/amu. With that as 100, at 532 nm and 300 K, the areas are:

| cm⁻¹ | Symmetry | xx | yy | zz | yz | xz | xy |
| --- | --- | --- | --- | --- | --- | --- | --- |
| 25.3 | A | 5.3 | 0.3 | 0.0 | 0.0 | 3.2 | 0.8 |
| 30.8 | A | 4.6 | 2.8 | 1.1 | 2.4 | 1.1 | 4.7 |
| 32.6 | A | 0.4 | 2.9 | 0.3 | 1.4 | 2.0 | 3.8 |
| 35.0 | A | 2.3 | 0.1 | 0.5 | 0.6 | 0.6 | 0.2 |
| 38.9 | A | 0.4 | 0.6 | 1.0 | 0.0 | 2.2 | 3.3 |
| 39.5 | A | 0.1 | 0.1 | 0.2 | 0.1 | 0.9 | 0.0 |
| 43.8 | A | 0.9 | 2.1 | 1.1 | 3.3 | 9.4 | 0.2 |
| 44.5 | A | 0.3 | 0.1 | 1.1 | 1.3 | 0.0 | 0.9 |
| 49.2 | A | 0.6 | 0.4 | 0.4 | 7.6 | 1.3 | 0.5 |
| 52.3 | A | 0.4 | 1.2 | 2.2 | 2.4 | 3.8 | 2.4 |
| 53.4 | A | 0.7 | 1.1 | 0.6 | 0.3 | 6.4 | 1.5 |
| 61.4 | A | 3.4 | 3.1 | 2.0 | 1.5 | 5.0 | 0.5 |
| 63.5 | A | 0.1 | 0.3 | 0.2 | 1.0 | 0.0 | 0.5 |
| 66.0 | A | 1.7 | 0.9 | 0.2 | 5.8 | 1.2 | 0.9 |
| 66.4 | A | 1.4 | 8.3 | 4.3 | 12.4 | 0.9 | 0.3 |
| 68.2 | A | 2.9 | 0.3 | 0.4 | 1.5 | 1.8 | 0.5 |
| 70.5 | A | 0.0 | 1.0 | 0.7 | 1.7 | 10.4 | 0.4 |
| 72.9 | A | 4.0 | 8.8 | 4.7 | 12.0 | 0.4 | 4.5 |
| 76.7 | A | 0.1 | 0.7 | 0.3 | 0.1 | 16.6 | 5.3 |
| 78.7 | A | 0.4 | 1.0 | 0.6 | 0.9 | 3.2 | 1.4 |
| 81.1 | A | 0.8 | 0.5 | 3.1 | 3.3 | 0.8 | 0.5 |
| 83.0 | A | 0.1 | 0.8 | 0.4 | 0.2 | 0.1 | 9.3 |
| 84.1 | A | 0.0 | 0.0 | 0.3 | 0.2 | 7.4 | 0.6 |
| 87.4 | A | 0.0 | 0.0 | 0.0 | 0.0 | 0.1 | 7.3 |
| 89.0 | A | 0.2 | 0.6 | 3.5 | 1.3 | 2.7 | 0.1 |
| 91.4 | A | 0.1 | 0.1 | 4.8 | 10.0 | 0.6 | 2.2 |
| 94.3 | A | 0.0 | 0.3 | 3.7 | 1.3 | 6.0 | 1.2 |
| 95.9 | A | 0.0 | 0.2 | 0.0 | 0.4 | 0.2 | 6.4 |
| 97.3 | A | 0.8 | 0.7 | 0.0 | 0.0 | 0.5 | 3.1 |
| 100.5 | A | 0.2 | 0.0 | 0.2 | 0.0 | 0.0 | 4.6 |
| 101.0 | A | 0.0 | 0.1 | 0.4 | 0.4 | 0.0 | 1.9 |
| 103.2 | A | 1.2 | 0.2 | 0.0 | 0.7 | 0.6 | 3.1 |
| 105.5 | A | 0.0 | 0.0 | 0.0 | 0.2 | 0.1 | 1.9 |
| 106.2 | A | 0.0 | 0.1 | 1.9 | 3.5 | 0.1 | 0.5 |
| 106.9 | A | 0.0 | 0.5 | 1.7 | 0.7 | 2.1 | 2.5 |
| 108.7 | A | 0.0 | 0.3 | 0.2 | 0.3 | 0.5 | 0.8 |
| 110.3 | A | 0.0 | 0.5 | 0.2 | 1.3 | 2.1 | 0.0 |
| 114.0 | A | 0.0 | 0.0 | 0.2 | 0.0 | 0.1 | 2.6 |
| 115.0 | A | 0.1 | 1.2 | 0.1 | 0.1 | 2.4 | 1.5 |
| 116.0 | A | 0.1 | 0.5 | 1.3 | 1.3 | 0.3 | 3.2 |
| 119.0 | A | 0.3 | 0.0 | 0.0 | 1.3 | 0.0 | 2.5 |
| 122.1 | A | 0.0 | 0.7 | 1.1 | 0.1 | 0.4 | 0.1 |
| 123.2 | A | 0.0 | 0.8 | 0.2 | 0.1 | 1.6 | 0.3 |
| 124.8 | A | 0.0 | 0.0 | 0.8 | 0.5 | 0.5 | 0.4 |
| 127.3 | A | 0.4 | 0.8 | 2.1 | 0.5 | 0.5 | 0.3 |
| 128.2 | A | 0.3 | 0.0 | 0.4 | 0.2 | 0.5 | 0.4 |
| 129.8 | A | 0.0 | 0.1 | 0.0 | 0.6 | 0.0 | 1.3 |
| 130.9 | A | 0.1 | 0.8 | 1.9 | 1.5 | 1.8 | 0.0 |
| 133.1 | A | 0.0 | 0.1 | 0.1 | 0.1 | 0.1 | 0.1 |
| 134.6 | A | 0.0 | 0.1 | 1.2 | 0.5 | 0.5 | 0.0 |
| 135.1 | A | 0.4 | 0.3 | 0.3 | 0.4 | 3.0 | 0.6 |
| 138.7 | A | 0.0 | 0.0 | 0.5 | 0.7 | 0.0 | 3.0 |
| 140.6 | A | 0.0 | 1.2 | 0.2 | 0.1 | 0.2 | 0.1 |
| 142.9 | A | 0.3 | 0.9 | 0.0 | 0.1 | 0.7 | 1.6 |
| 144.0 | A | 0.4 | 0.1 | 0.0 | 0.0 | 0.4 | 0.1 |
| 145.0 | A | 0.0 | 0.0 | 0.3 | 0.7 | 0.6 | 0.3 |
| 147.7 | A | 0.0 | 0.3 | 0.1 | 0.1 | 0.5 | 0.2 |
| 150.8 | A | 0.5 | 0.4 | 0.5 | 0.6 | 0.1 | 0.1 |
| 152.3 | A | 0.0 | 0.2 | 0.5 | 0.6 | 0.2 | 0.6 |
| 153.8 | A | 0.2 | 1.9 | 0.3 | 0.1 | 0.1 | 1.7 |
| 156.8 | A | 0.1 | 0.2 | 1.5 | 1.2 | 1.3 | 0.5 |
| 157.9 | A | 0.0 | 0.9 | 0.1 | 0.0 | 0.8 | 0.0 |
| 159.6 | A | 0.1 | 0.2 | 0.0 | 0.0 | 0.3 | 0.3 |
| 164.3 | A | 1.0 | 0.1 | 6.6 | 9.2 | 3.1 | 16.7 |
| 166.0 | A | 0.2 | 1.6 | 0.0 | 0.0 | 0.2 | 0.1 |
| 170.0 | A | 0.1 | 0.3 | 2.3 | 1.2 | 0.2 | 0.0 |
| 171.7 | A | 0.2 | 0.0 | 0.2 | 0.0 | 0.9 | 1.2 |
| 175.7 | A | 0.0 | 0.7 | 0.1 | 0.3 | 0.3 | 0.6 |
| 177.4 | A | 0.3 | 0.1 | 0.4 | 0.1 | 2.1 | 1.0 |
| 178.4 | A | 0.0 | 0.0 | 0.2 | 0.1 | 0.0 | 0.1 |
| 179.9 | A | 0.5 | 0.2 | 0.1 | 0.1 | 1.1 | 0.2 |
| 181.4 | A | 0.0 | 0.9 | 0.1 | 0.5 | 0.0 | 0.0 |
| 183.5 | A | 0.0 | 0.0 | 0.0 | 0.0 | 0.6 | 0.8 |
| 184.6 | A | 0.5 | 0.6 | 0.7 | 0.0 | 0.0 | 0.0 |
| 186.8 | A | 0.4 | 0.0 | 0.1 | 0.6 | 0.7 | 0.4 |
| 190.0 | A | 0.6 | 0.0 | 0.0 | 2.1 | 1.3 | 0.5 |
| 191.3 | A | 2.7 | 1.0 | 0.3 | 0.6 | 0.1 | 0.7 |
| 192.4 | A | 1.2 | 0.1 | 0.1 | 1.1 | 0.1 | 1.0 |
| 192.9 | A | 1.0 | 0.4 | 0.0 | 0.1 | 0.1 | 4.5 |
| 194.6 | A | 0.0 | 0.0 | 0.8 | 0.5 | 0.2 | 0.5 |
| 195.9 | A | 1.5 | 1.0 | 0.5 | 2.5 | 0.4 | 0.1 |
| 196.8 | A | 0.1 | 0.3 | 0.1 | 0.6 | 0.1 | 0.1 |
| 198.2 | A | 0.1 | 0.3 | 2.5 | 0.0 | 0.1 | 1.9 |
| 200.6 | A | 0.8 | 3.4 | 0.6 | 0.1 | 0.3 | 2.0 |
| 201.0 | A | 1.1 | 1.7 | 0.1 | 0.0 | 0.7 | 1.3 |
| 202.4 | A | 0.0 | 0.8 | 0.1 | 0.0 | 0.1 | 0.3 |
| 204.4 | A | 1.9 | 2.0 | 1.6 | 0.1 | 0.0 | 4.9 |
| 206.2 | A | 0.0 | 0.1 | 0.4 | 0.1 | 0.0 | 3.5 |
| 207.8 | A | 1.8 | 0.0 | 1.1 | 0.0 | 0.0 | 0.1 |
| 210.4 | A | 4.7 | 3.5 | 0.0 | 0.0 | 0.0 | 1.0 |
| 211.0 | A | 2.8 | 8.2 | 0.5 | 1.6 | 0.3 | 2.1 |
| 213.4 | A | 4.4 | 0.0 | 0.0 | 0.1 | 0.3 | 0.7 |
| 215.5 | A | 1.9 | 0.3 | 0.3 | 0.6 | 0.7 | 0.1 |
| 216.9 | A | 0.1 | 0.8 | 2.9 | 0.0 | 2.0 | 0.0 |
| 218.5 | A | 3.3 | 0.1 | 0.5 | 0.1 | 0.2 | 2.0 |
| 220.3 | A | 2.2 | 1.4 | 1.1 | 0.3 | 0.6 | 0.1 |
| 222.9 | A | 1.3 | 0.2 | 3.2 | 0.1 | 0.0 | 1.3 |
| 224.3 | A | 0.2 | 1.2 | 2.7 | 0.0 | 0.2 | 0.0 |
| 228.4 | A | 0.2 | 0.7 | 0.5 | 0.5 | 1.1 | 0.0 |
| 232.0 | A | 5.7 | 3.2 | 0.0 | 0.1 | 0.1 | 3.2 |
| 233.2 | A | 0.6 | 5.9 | 1.0 | 0.0 | 0.3 | 0.9 |
| 233.9 | A | 0.1 | 0.5 | 0.3 | 0.2 | 0.6 | 0.0 |
| 236.7 | A | 1.4 | 0.4 | 0.0 | 3.4 | 0.0 | 0.0 |
| 239.1 | A | 5.0 | 8.4 | 1.9 | 0.0 | 0.2 | 0.1 |
| 239.9 | A | 0.0 | 2.1 | 2.7 | 0.2 | 0.0 | 1.1 |
| 243.1 | A | 2.9 | 0.4 | 0.2 | 0.2 | 0.0 | 1.4 |
| 243.8 | A | 1.2 | 3.8 | 1.8 | 0.4 | 1.0 | 0.8 |
| 244.1 | A | 2.0 | 0.6 | 0.0 | 0.0 | 1.3 | 0.0 |
| 245.8 | A | 3.9 | 0.5 | 1.7 | 0.0 | 1.1 | 0.1 |
| 248.5 | A | 0.1 | 0.2 | 0.0 | 0.3 | 0.6 | 0.0 |
| 249.7 | A | 0.1 | 0.1 | 6.5 | 0.0 | 0.9 | 0.2 |
| 252.0 | A | 2.6 | 0.4 | 0.1 | 0.5 | 0.1 | 0.2 |
| 253.8 | A | 2.8 | 1.3 | 1.3 | 0.2 | 0.0 | 0.1 |
| 254.6 | A | 3.6 | 0.0 | 0.5 | 0.1 | 0.4 | 0.0 |
| 257.4 | A | 0.6 | 3.4 | 1.2 | 0.8 | 1.2 | 0.0 |
| 260.8 | A | 0.1 | 0.2 | 6.4 | 0.1 | 0.6 | 1.1 |
| 261.3 | A | 2.5 | 0.7 | 1.1 | 0.1 | 0.5 | 2.0 |
| 261.9 | A | 0.1 | 1.9 | 2.0 | 0.1 | 1.6 | 0.1 |
| 265.3 | A | 0.1 | 4.1 | 0.9 | 0.1 | 1.1 | 0.4 |
| 269.5 | A | 0.5 | 2.9 | 0.3 | 0.1 | 0.6 | 0.0 |
| 271.0 | A | 7.6 | 4.1 | 15.5 | 0.0 | 0.1 | 0.2 |
| 272.9 | A | 2.3 | 2.9 | 14.3 | 0.0 | 0.0 | 1.0 |
| 275.4 | A | 91.1 | 92.0 | 100.0 | 0.0 | 0.0 | 0.4 |
| 276.4 | A | 50.8 | 34.6 | 39.2 | 0.1 | 0.1 | 0.0 |
| 277.3 | A | 9.2 | 4.7 | 0.1 | 0.2 | 0.1 | 0.0 |
| 289.7 | A | 0.7 | 2.1 | 0.4 | 0.1 | 0.2 | 0.0 |
| 291.8 | A | 4.7 | 1.6 | 1.2 | 0.2 | 0.0 | 0.4 |
| 293.3 | A | 0.4 | 0.2 | 0.1 | 0.5 | 1.0 | 1.4 |
| 295.5 | A | 0.0 | 0.4 | 0.3 | 2.3 | 2.0 | 3.7 |
| 296.4 | A | 0.3 | 0.0 | 0.3 | 0.1 | 0.3 | 0.2 |
| 297.1 | A | 1.7 | 5.5 | 0.0 | 1.2 | 0.0 | 0.8 |
| 298.4 | A | 0.0 | 0.0 | 0.1 | 0.4 | 0.1 | 0.2 |
| 299.3 | A | 1.0 | 7.0 | 0.4 | 2.0 | 2.9 | 2.7 |
| 302.4 | A | 0.0 | 0.0 | 0.1 | 0.1 | 0.1 | 0.0 |
| 302.9 | A | 32.4 | 41.3 | 31.2 | 1.2 | 0.8 | 2.1 |
| 305.0 | A | 0.3 | 0.2 | 0.1 | 0.2 | 0.0 | 0.2 |
| 311.1 | A | 0.0 | 0.3 | 0.0 | 0.0 | 0.0 | 0.0 |
| 312.8 | A | 1.5 | 0.0 | 0.3 | 0.0 | 0.1 | 0.0 |
| 314.5 | A | 3.0 | 1.9 | 0.1 | 0.4 | 0.0 | 0.0 |
| 319.0 | A | 0.0 | 0.1 | 0.5 | 0.0 | 0.1 | 0.0 |
| 326.7 | A | 0.4 | 0.3 | 0.0 | 0.0 | 0.1 | 0.0 |
| 329.1 | A | 0.8 | 0.0 | 0.2 | 0.0 | 0.0 | 0.0 |
| 330.9 | A | 0.5 | 0.3 | 0.1 | 0.0 | 0.0 | 0.1 |
| 335.0 | A | 0.1 | 0.5 | 0.9 | 0.3 | 0.1 | 0.0 |
| 337.8 | A | 0.1 | 0.0 | 0.2 | 0.0 | 0.0 | 0.1 |
| 341.1 | A | 4.2 | 5.0 | 0.0 | 0.1 | 0.3 | 0.0 |
| 343.8 | A | 0.3 | 0.1 | 0.1 | 0.0 | 0.0 | 0.0 |
| 348.4 | A | 1.0 | 0.9 | 0.4 | 0.3 | 0.0 | 0.1 |
| 357.5 | A | 0.9 | 0.4 | 0.7 | 0.0 | 0.0 | 1.4 |
| 361.8 | A | 0.0 | 0.5 | 0.0 | 0.2 | 0.0 | 0.0 |
| 372.4 | A | 0.0 | 0.8 | 3.5 | 0.3 | 0.1 | 0.0 |
| 373.5 | A | 0.4 | 0.6 | 0.5 | 0.6 | 0.2 | 0.0 |
| 380.7 | A | 1.5 | 0.3 | 2.1 | 0.0 | 0.1 | 0.0 |
| 384.7 | A | 2.1 | 1.0 | 0.7 | 0.0 | 0.1 | 0.3 |
| 391.9 | A | 0.0 | 0.2 | 0.1 | 0.0 | 0.2 | 0.0 |
| 394.1 | A | 0.1 | 0.6 | 0.4 | 0.4 | 0.0 | 0.0 |
| 395.3 | A | 6.5 | 1.3 | 2.4 | 1.4 | 0.0 | 0.0 |
| 397.6 | A | 0.2 | 4.5 | 3.8 | 0.9 | 0.2 | 0.5 |
| 401.9 | A | 0.0 | 0.0 | 0.4 | 0.2 | 0.0 | 0.2 |
| 406.0 | A | 0.0 | 0.7 | 0.0 | 0.1 | 0.1 | 0.0 |
| 407.4 | A | 1.1 | 0.5 | 0.5 | 0.3 | 0.0 | 0.1 |
| 411.9 | A | 3.0 | 0.2 | 2.1 | 0.0 | 0.0 | 0.1 |
| 421.7 | A | 0.1 | 0.2 | 1.0 | 0.0 | 0.0 | 0.0 |
| 426.9 | A | 0.8 | 0.4 | 0.9 | 0.1 | 0.0 | 0.0 |
| 431.3 | A | 0.0 | 0.0 | 0.0 | 0.0 | 0.0 | 0.0 |

The polar modes' values are for transverse waves, and a geometry that makes a longitudinal or an oblique wave would shift them.

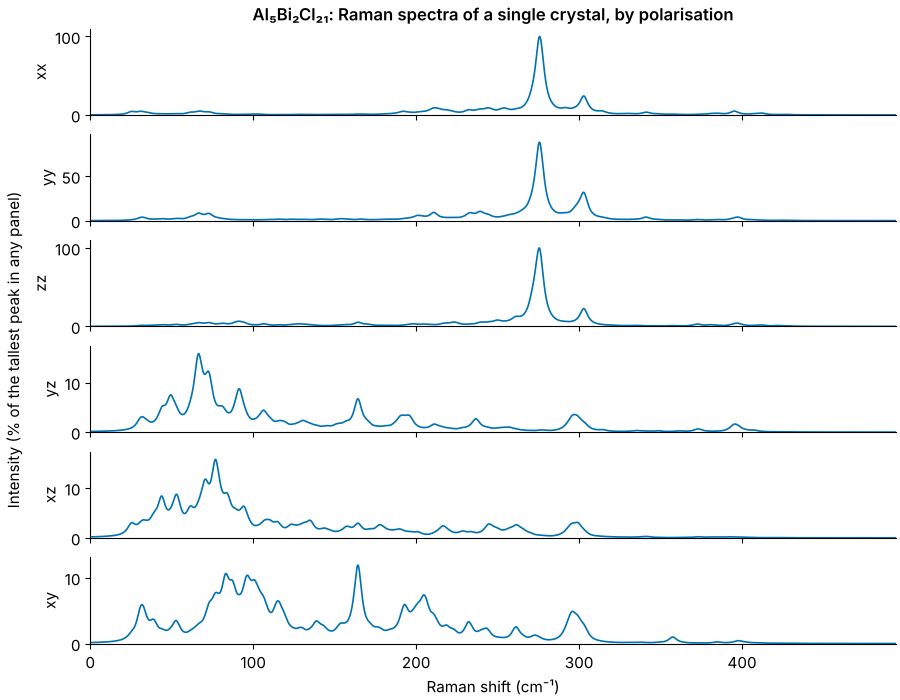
The Raman spectra of a single crystal of ordering F1-3 (P1) at 532 nm and 300 K, with resonance left out. Each panel's two letters are the Cartesian axes along which the incoming and the scattered light are polarised, and each has its own scale. Lines are drawn 6 cm⁻¹ wide.

## Ordering F1-28 (P1)

It stands for 11% of the polymorph at 300 K. Its modes are its own, so what follows isn't averaged with other orderings.

The modes are from r²SCAN+rVV10, and the response to a field from r²SCAN, in our DFT code.

A single crystal shows a mode's Raman tensor entry by entry. With the laser polarised along i and the analyser along j, a line's area goes as the square of the entry ij, summed over a degenerate mode's partners, times (ν₀ − ν)⁴ (n + 1)/ν, as in a powder. The tensors are those calculated for the Raman spectrum, in the Cartesian axes of the relaxed cell, and are printed in its log.

The largest area is that of the mode at 279 cm⁻¹ (A) in the geometry xx, where the squared entry is 9.1331 Å⁴/amu. With that as 100, at 532 nm and 300 K, the areas are:

| cm⁻¹ | Symmetry | xx | yy | zz | yz | xz | xy |
| --- | --- | --- | --- | --- | --- | --- | --- |
| 25.5 | A | 0.2 | 1.5 | 0.2 | 1.5 | 0.3 | 9.4 |
| 27.0 | A | 0.9 | 0.1 | 0.2 | 1.3 | 0.0 | 6.0 |
| 32.4 | A | 1.1 | 0.0 | 0.1 | 0.1 | 0.4 | 0.2 |
| 35.2 | A | 0.0 | 0.2 | 0.3 | 0.0 | 0.5 | 0.0 |
| 39.1 | A | 0.7 | 2.5 | 0.2 | 0.0 | 1.0 | 0.0 |
| 41.3 | A | 0.0 | 0.0 | 0.0 | 4.1 | 7.2 | 1.2 |
| 43.0 | A | 0.1 | 0.5 | 0.0 | 0.9 | 4.2 | 1.1 |
| 46.2 | A | 3.6 | 0.6 | 1.4 | 3.0 | 0.4 | 4.6 |
| 48.6 | A | 0.6 | 0.9 | 0.5 | 0.3 | 11.7 | 0.4 |
| 52.9 | A | 0.2 | 1.1 | 0.8 | 0.0 | 3.3 | 1.9 |
| 55.3 | A | 0.3 | 0.9 | 1.1 | 2.1 | 0.5 | 0.1 |
| 59.5 | A | 2.2 | 2.7 | 0.0 | 12.4 | 0.3 | 3.8 |
| 62.1 | A | 1.2 | 0.4 | 0.2 | 0.8 | 4.3 | 0.1 |
| 63.2 | A | 0.2 | 0.5 | 0.2 | 0.8 | 2.0 | 6.9 |
| 68.3 | A | 0.2 | 0.1 | 0.0 | 0.6 | 3.1 | 0.2 |
| 68.8 | A | 0.2 | 2.3 | 0.0 | 0.1 | 0.2 | 0.0 |
| 71.6 | A | 1.1 | 0.0 | 0.7 | 0.1 | 3.3 | 3.8 |
| 73.5 | A | 0.0 | 0.4 | 4.3 | 6.1 | 2.1 | 1.6 |
| 76.2 | A | 0.0 | 0.1 | 0.0 | 0.1 | 6.2 | 16.6 |
| 77.1 | A | 0.2 | 0.3 | 0.1 | 1.9 | 8.8 | 17.5 |
| 78.3 | A | 0.0 | 0.1 | 0.0 | 0.2 | 4.8 | 0.8 |
| 80.6 | A | 0.0 | 0.4 | 1.5 | 9.0 | 6.5 | 4.5 |
| 85.0 | A | 2.9 | 0.2 | 4.3 | 3.0 | 0.0 | 4.6 |
| 87.0 | A | 0.0 | 0.6 | 1.3 | 0.6 | 0.6 | 0.8 |
| 89.8 | A | 0.1 | 0.1 | 0.1 | 0.0 | 3.7 | 4.9 |
| 92.8 | A | 1.2 | 1.6 | 4.3 | 4.0 | 1.1 | 2.9 |
| 96.5 | A | 2.5 | 0.1 | 2.5 | 6.2 | 2.5 | 0.1 |
| 97.3 | A | 0.0 | 0.1 | 0.0 | 1.1 | 0.3 | 0.0 |
| 99.9 | A | 0.1 | 0.0 | 1.9 | 4.7 | 0.0 | 15.2 |
| 100.8 | A | 0.2 | 0.5 | 0.7 | 0.8 | 4.4 | 1.4 |
| 102.1 | A | 0.1 | 0.1 | 0.0 | 0.3 | 1.8 | 4.5 |
| 103.4 | A | 1.5 | 0.2 | 1.1 | 4.3 | 3.0 | 6.5 |
| 104.4 | A | 0.0 | 0.1 | 0.8 | 0.1 | 0.2 | 1.1 |
| 106.5 | A | 0.1 | 0.0 | 0.8 | 0.1 | 0.0 | 0.5 |
| 108.7 | A | 0.1 | 0.5 | 4.1 | 4.0 | 0.3 | 0.1 |
| 110.7 | A | 0.2 | 0.2 | 0.0 | 0.5 | 0.1 | 0.3 |
| 111.7 | A | 0.1 | 0.2 | 0.0 | 0.0 | 0.0 | 0.1 |
| 112.9 | A | 0.1 | 0.0 | 0.1 | 0.2 | 0.5 | 0.6 |
| 115.1 | A | 0.0 | 0.0 | 0.8 | 2.3 | 0.0 | 2.2 |
| 116.2 | A | 0.1 | 0.0 | 0.1 | 0.2 | 0.3 | 0.2 |
| 117.9 | A | 0.0 | 0.0 | 0.8 | 1.8 | 0.6 | 1.3 |
| 119.4 | A | 0.2 | 0.4 | 0.4 | 0.9 | 0.0 | 0.0 |
| 120.3 | A | 0.0 | 0.1 | 0.2 | 0.1 | 0.0 | 0.0 |
| 123.3 | A | 0.0 | 0.6 | 0.4 | 0.4 | 0.5 | 1.6 |
| 125.0 | A | 0.3 | 0.0 | 1.4 | 0.1 | 0.0 | 0.3 |
| 126.6 | A | 0.0 | 0.0 | 0.5 | 0.0 | 0.9 | 0.1 |
| 127.7 | A | 0.1 | 0.0 | 0.4 | 0.6 | 0.1 | 0.2 |
| 130.5 | A | 0.1 | 0.2 | 0.1 | 0.0 | 0.0 | 1.3 |
| 131.3 | A | 0.0 | 0.1 | 4.9 | 0.5 | 3.8 | 0.4 |
| 133.8 | A | 0.0 | 0.4 | 3.9 | 1.5 | 2.2 | 0.5 |
| 136.2 | A | 0.0 | 0.2 | 0.4 | 0.0 | 0.1 | 1.2 |
| 138.1 | A | 0.0 | 0.3 | 0.1 | 0.6 | 0.2 | 0.1 |
| 138.4 | A | 0.0 | 0.0 | 0.2 | 0.2 | 5.7 | 3.0 |
| 142.5 | A | 0.0 | 0.0 | 0.1 | 0.1 | 0.3 | 1.2 |
| 144.7 | A | 0.3 | 0.0 | 0.2 | 1.3 | 1.1 | 1.2 |
| 146.3 | A | 0.7 | 0.3 | 0.9 | 1.4 | 0.1 | 0.3 |
| 147.2 | A | 0.3 | 0.1 | 0.0 | 0.0 | 1.9 | 0.1 |
| 147.8 | A | 0.0 | 0.1 | 0.0 | 0.4 | 0.2 | 0.7 |
| 150.0 | A | 0.5 | 0.0 | 1.0 | 3.3 | 0.7 | 1.8 |
| 153.9 | A | 0.0 | 0.0 | 0.1 | 0.2 | 0.0 | 0.0 |
| 156.5 | A | 0.0 | 0.0 | 4.8 | 6.6 | 0.4 | 0.9 |
| 158.6 | A | 0.4 | 1.3 | 0.9 | 0.9 | 0.1 | 6.2 |
| 161.7 | A | 0.1 | 0.3 | 10.6 | 7.3 | 3.2 | 15.2 |
| 164.7 | A | 2.5 | 0.0 | 1.0 | 3.0 | 6.4 | 6.0 |
| 167.0 | A | 0.6 | 0.0 | 3.8 | 0.4 | 1.2 | 1.8 |
| 170.7 | A | 0.2 | 0.0 | 0.5 | 0.0 | 0.3 | 0.2 |
| 171.6 | A | 0.4 | 0.0 | 0.1 | 0.0 | 0.0 | 0.0 |
| 173.5 | A | 2.3 | 0.1 | 0.3 | 0.1 | 0.5 | 0.2 |
| 174.8 | A | 0.5 | 0.1 | 0.1 | 0.2 | 0.0 | 0.4 |
| 177.4 | A | 0.1 | 0.1 | 0.0 | 0.1 | 0.4 | 0.1 |
| 178.5 | A | 0.2 | 0.1 | 0.0 | 0.1 | 0.4 | 0.1 |
| 180.0 | A | 0.0 | 0.2 | 0.1 | 0.2 | 0.1 | 1.3 |
| 181.7 | A | 0.5 | 0.4 | 0.6 | 0.0 | 0.4 | 1.5 |
| 183.9 | A | 0.6 | 0.1 | 0.4 | 0.1 | 2.8 | 1.1 |
| 185.8 | A | 1.0 | 0.8 | 1.6 | 0.4 | 0.0 | 2.1 |
| 186.8 | A | 0.0 | 0.5 | 0.4 | 0.0 | 0.4 | 0.8 |
| 189.5 | A | 0.2 | 0.1 | 0.4 | 1.3 | 0.3 | 4.2 |
| 190.6 | A | 0.1 | 0.0 | 0.4 | 1.8 | 0.2 | 3.4 |
| 191.3 | A | 0.0 | 0.1 | 0.5 | 0.0 | 0.4 | 0.0 |
| 194.2 | A | 0.0 | 0.6 | 0.1 | 0.9 | 0.1 | 0.2 |
| 195.4 | A | 1.1 | 0.1 | 0.0 | 0.4 | 4.1 | 0.4 |
| 196.6 | A | 0.5 | 4.7 | 8.2 | 0.0 | 0.1 | 0.5 |
| 197.0 | A | 1.4 | 0.9 | 1.0 | 1.7 | 0.6 | 0.4 |
| 198.6 | A | 0.0 | 0.0 | 1.1 | 0.1 | 0.5 | 0.0 |
| 202.8 | A | 1.0 | 0.0 | 0.2 | 0.1 | 0.6 | 0.7 |
| 203.1 | A | 0.0 | 0.1 | 0.1 | 2.2 | 0.1 | 0.0 |
| 204.1 | A | 3.1 | 0.0 | 1.4 | 1.1 | 0.3 | 1.0 |
| 205.7 | A | 8.5 | 0.5 | 0.3 | 0.4 | 1.8 | 0.8 |
| 209.0 | A | 2.4 | 1.9 | 0.5 | 0.4 | 0.0 | 1.1 |
| 210.5 | A | 0.0 | 2.8 | 0.4 | 0.9 | 1.1 | 0.6 |
| 212.9 | A | 0.1 | 1.1 | 0.1 | 0.0 | 0.0 | 0.1 |
| 215.2 | A | 2.0 | 0.1 | 1.5 | 0.9 | 0.0 | 0.1 |
| 217.7 | A | 0.1 | 4.5 | 0.2 | 0.0 | 0.8 | 0.1 |
| 219.5 | A | 0.0 | 2.1 | 0.3 | 0.1 | 0.3 | 0.8 |
| 220.0 | A | 0.8 | 6.4 | 0.4 | 0.1 | 0.0 | 0.1 |
| 221.3 | A | 0.1 | 0.4 | 0.0 | 0.3 | 0.1 | 0.2 |
| 224.6 | A | 1.7 | 6.1 | 3.1 | 5.7 | 0.6 | 1.5 |
| 225.6 | A | 3.2 | 5.9 | 0.0 | 0.0 | 0.4 | 0.6 |
| 226.3 | A | 0.1 | 0.3 | 2.7 | 1.0 | 0.2 | 0.3 |
| 229.3 | A | 0.6 | 0.1 | 0.4 | 0.2 | 1.2 | 1.3 |
| 231.3 | A | 0.1 | 4.4 | 2.0 | 1.5 | 1.4 | 0.0 |
| 234.4 | A | 3.4 | 10.1 | 4.7 | 0.8 | 0.4 | 1.1 |
| 236.9 | A | 2.4 | 0.5 | 0.0 | 0.0 | 0.1 | 0.8 |
| 237.3 | A | 0.3 | 0.2 | 0.5 | 0.1 | 1.0 | 0.0 |
| 240.5 | A | 2.4 | 0.2 | 7.3 | 0.9 | 0.0 | 0.0 |
| 241.6 | A | 0.3 | 2.9 | 0.1 | 0.0 | 0.6 | 0.5 |
| 243.5 | A | 0.7 | 1.4 | 0.2 | 0.1 | 0.4 | 0.3 |
| 245.0 | A | 3.4 | 0.2 | 2.9 | 0.1 | 0.8 | 0.1 |
| 247.3 | A | 0.3 | 0.2 | 1.5 | 0.6 | 0.0 | 0.2 |
| 247.9 | A | 0.0 | 2.1 | 2.2 | 0.1 | 0.6 | 0.4 |
| 250.2 | A | 1.4 | 0.0 | 0.0 | 1.3 | 0.0 | 3.0 |
| 250.5 | A | 1.4 | 0.0 | 0.0 | 0.5 | 0.1 | 1.5 |
| 253.1 | A | 5.0 | 6.2 | 1.8 | 0.9 | 0.0 | 0.4 |
| 254.5 | A | 0.8 | 0.9 | 0.4 | 0.1 | 0.8 | 0.2 |
| 256.5 | A | 0.9 | 0.0 | 8.8 | 0.2 | 0.4 | 0.1 |
| 259.6 | A | 15.1 | 4.7 | 1.1 | 0.3 | 0.1 | 1.1 |
| 261.1 | A | 2.0 | 1.8 | 9.6 | 0.1 | 1.7 | 0.0 |
| 263.5 | A | 0.0 | 2.0 | 8.2 | 0.2 | 3.0 | 0.0 |
| 265.8 | A | 18.5 | 2.1 | 0.8 | 2.5 | 0.0 | 1.1 |
| 270.4 | A | 0.9 | 0.2 | 8.6 | 0.0 | 0.3 | 0.1 |
| 271.1 | A | 15.0 | 9.4 | 7.6 | 0.0 | 0.0 | 0.2 |
| 272.9 | A | 53.7 | 58.0 | 49.0 | 0.0 | 0.5 | 0.0 |
| 275.9 | A | 7.3 | 25.1 | 24.1 | 0.5 | 0.1 | 0.0 |
| 276.6 | A | 25.0 | 17.7 | 17.1 | 0.0 | 0.0 | 0.4 |
| 278.5 | A | 100.0 | 77.0 | 62.5 | 0.2 | 0.0 | 0.9 |
| 292.0 | A | 1.8 | 0.4 | 1.6 | 0.0 | 0.0 | 0.4 |
| 292.3 | A | 3.1 | 2.3 | 2.8 | 1.3 | 0.9 | 1.0 |
| 295.0 | A | 1.0 | 0.4 | 0.0 | 0.0 | 0.1 | 0.0 |
| 295.1 | A | 0.1 | 0.1 | 0.0 | 1.0 | 1.1 | 0.1 |
| 296.3 | A | 0.0 | 0.1 | 1.2 | 0.3 | 0.5 | 1.3 |
| 297.6 | A | 0.1 | 0.7 | 0.0 | 0.0 | 0.3 | 0.1 |
| 298.6 | A | 1.3 | 7.3 | 2.4 | 0.7 | 0.4 | 5.6 |
| 299.5 | A | 2.6 | 4.8 | 2.8 | 0.9 | 0.1 | 1.3 |
| 299.9 | A | 9.6 | 23.7 | 10.0 | 3.9 | 3.3 | 9.8 |
| 302.7 | A | 2.6 | 1.1 | 2.6 | 0.2 | 0.1 | 0.4 |
| 304.5 | A | 11.9 | 6.0 | 7.0 | 0.2 | 0.0 | 0.1 |
| 305.8 | A | 7.5 | 19.4 | 9.8 | 0.0 | 0.1 | 0.1 |
| 308.9 | A | 0.7 | 0.1 | 0.2 | 0.0 | 0.0 | 0.0 |
| 309.6 | A | 0.7 | 3.2 | 0.1 | 0.0 | 0.6 | 0.1 |
| 313.4 | A | 1.5 | 0.2 | 0.6 | 0.0 | 0.4 | 0.2 |
| 318.9 | A | 0.0 | 0.0 | 1.7 | 0.2 | 0.1 | 0.2 |
| 326.8 | A | 1.3 | 2.5 | 0.0 | 1.2 | 0.0 | 0.0 |
| 332.9 | A | 0.9 | 0.1 | 0.6 | 0.0 | 0.1 | 0.0 |
| 336.2 | A | 0.7 | 0.4 | 0.1 | 0.0 | 0.1 | 0.0 |
| 339.3 | A | 1.1 | 5.4 | 0.1 | 0.4 | 0.0 | 0.0 |
| 345.0 | A | 1.4 | 0.1 | 0.9 | 0.0 | 0.0 | 0.0 |
| 346.5 | A | 0.0 | 1.0 | 5.9 | 0.2 | 0.1 | 0.4 |
| 351.4 | A | 3.2 | 0.0 | 1.0 | 0.2 | 0.2 | 1.1 |
| 358.2 | A | 2.1 | 0.1 | 0.2 | 0.2 | 0.0 | 0.2 |
| 361.3 | A | 0.1 | 2.6 | 4.1 | 0.2 | 0.6 | 1.5 |
| 364.3 | A | 0.1 | 1.2 | 1.1 | 0.0 | 0.0 | 0.3 |
| 373.8 | A | 0.3 | 0.1 | 1.7 | 0.0 | 0.6 | 0.0 |
| 377.7 | A | 0.0 | 0.1 | 0.1 | 0.2 | 0.1 | 0.3 |
| 381.6 | A | 2.7 | 0.8 | 0.7 | 0.0 | 0.0 | 0.5 |
| 388.4 | A | 0.9 | 0.0 | 1.7 | 0.3 | 0.3 | 0.2 |
| 391.9 | A | 3.1 | 2.7 | 0.1 | 0.1 | 0.7 | 0.1 |
| 397.0 | A | 0.5 | 3.3 | 0.6 | 1.1 | 0.0 | 0.2 |
| 399.5 | A | 0.6 | 1.1 | 0.2 | 0.0 | 0.0 | 0.5 |
| 402.1 | A | 1.3 | 0.7 | 0.2 | 0.2 | 0.1 | 0.3 |
| 404.1 | A | 5.1 | 0.1 | 3.3 | 0.1 | 0.2 | 0.0 |
| 406.1 | A | 3.4 | 1.0 | 2.4 | 0.3 | 0.5 | 0.9 |
| 416.6 | A | 1.1 | 0.1 | 0.0 | 0.2 | 0.0 | 0.1 |
| 419.8 | A | 0.2 | 0.0 | 0.7 | 0.0 | 0.0 | 0.1 |
| 424.3 | A | 1.2 | 0.1 | 0.0 | 0.0 | 0.0 | 0.0 |
| 429.5 | A | 0.0 | 0.0 | 0.3 | 0.0 | 0.0 | 0.0 |

The polar modes' values are for transverse waves, and a geometry that makes a longitudinal or an oblique wave would shift them.

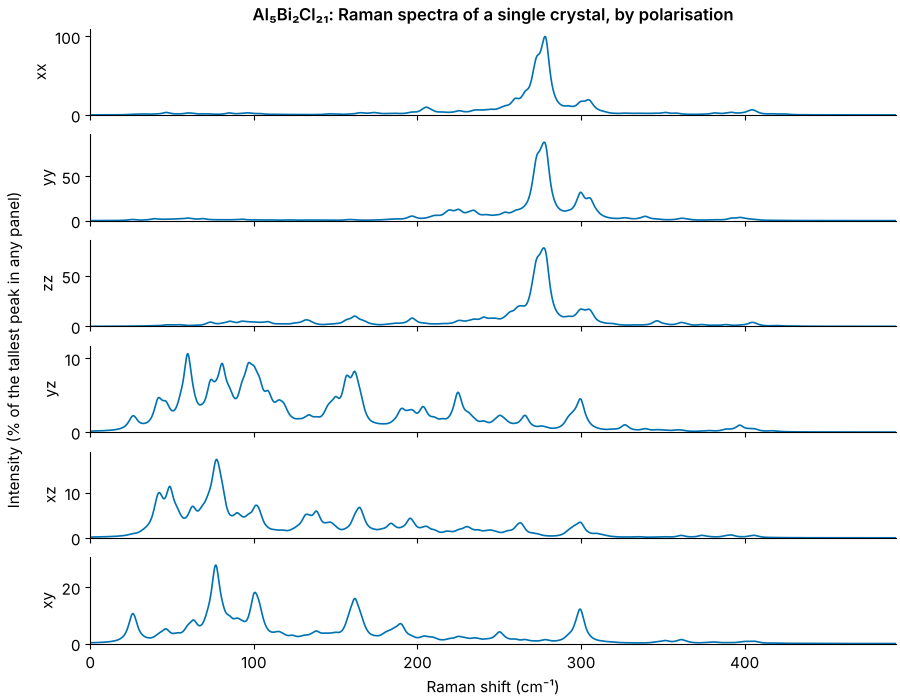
The Raman spectra of a single crystal of ordering F1-28 (P1) at 532 nm and 300 K, with resonance left out. Each panel's two letters are the Cartesian axes along which the incoming and the scattered light are polarised, and each has its own scale. Lines are drawn 6 cm⁻¹ wide.
